# The search for the structures of Se4Si3Cl4

The nominal charges in Se4Si3Cl4 are Se +4, Si -4 and Cl -1. A search relaxed 32290 starts, in cells of up to 44 atoms, and found 3094 distinct states, numbered from the lowest. These energies come from a learned interatomic potential, not from DFT, and are for static structures at zero pressure. They are in meV per atom above the lowest state. A structure is given by its space group, its conventional cell in Å and degrees, and one atom of each site, with its Wyckoff position and fractional coordinates. Wave vectors and meshes refer to the primitive cell that was calculated, which isn't always the one printed. An atom's neighbours are those within 1.2 times the distance of its nearest, with each distance scaled by the two atoms' covalent radii, and any within the sum of those radii.

## The course of the search

Of the states, 24 lie within 5 meV/atom of the lowest, 49 within 10, 241 within 25, 585 within 50 and 1235 within 100. After the first search, 3 more lineages each began from starts of their own, and then all were merged. Before the merger the first search ended at +8.2 meV/atom, and the others at +8.2, +8.2 and 0.0. No start reached the lowest state directly: it came from changing or reordering another, so a lower state may well exist. Within 50 meV/atom of it, starts reached 585 states, 288 of them only once and 56 twice. By the Chao1 estimate about 725 more in that range were missed.

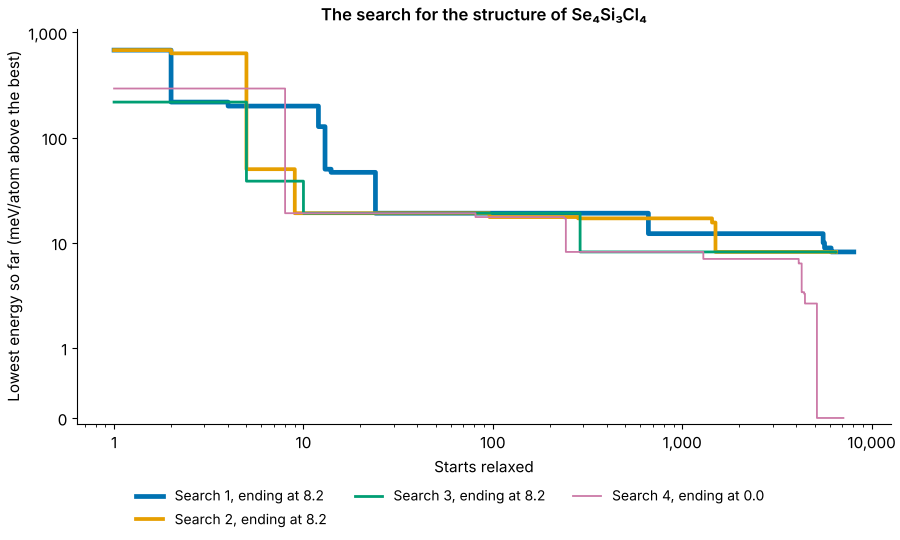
The lowest energy against the number of starts in 4 independent searches, which ended at 8.2, 8.2, 8.2 and 0.0 meV/atom above the lowest state. They were then merged, and 3,960 more starts, not shown, found nothing lower. The energy axis is linear up to 1 meV/atom and logarithmic above.

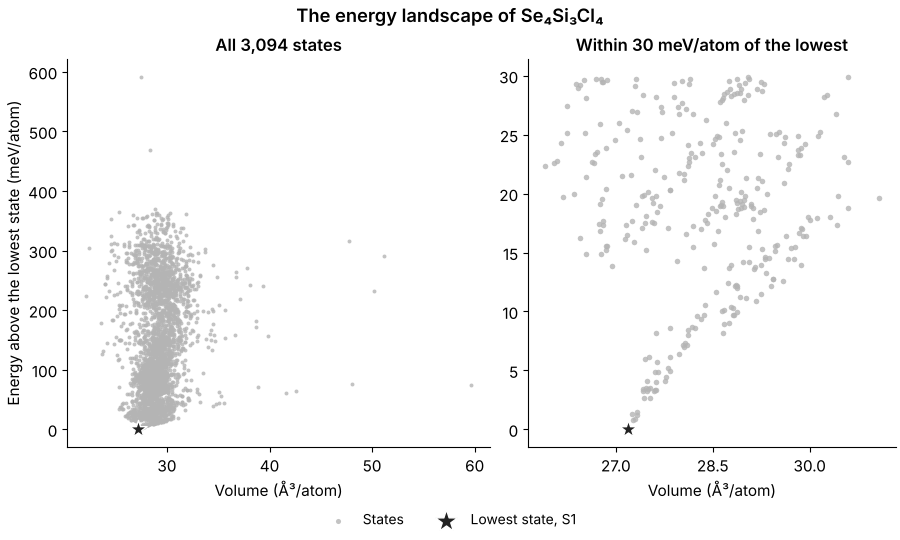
The energy and volume of the 3,094 states that the search relaxed fully, of which 311 lie within 30 meV/atom of the lowest. The lowest, S1, has space group P1 and 27.20 Å³/atom. Only the lower starts were followed to the end, so high states are under-counted.

## The low-lying structures

S1, with 22 atoms in the cell that was calculated:
P1; a 6.184, b 7.871, c 12.419, α 82.0, β 88.3, γ 90.0
Si 0.318 0.470 0.439
Si 0.818 0.243 0.439
Si 0.558 0.351 0.943
Si 0.902 0.828 0.070
Si 0.137 0.713 0.574
Si 0.636 0.940 0.574
Se 0.178 0.736 0.390
Se 0.675 0.000 0.390
Se 0.276 0.447 0.623
Se 0.779 0.183 0.623
Se 0.293 0.931 0.646
Se 0.793 0.691 0.645
Se 0.661 0.492 0.368
Se 0.161 0.252 0.367
Cl 0.926 0.867 0.906
Cl 0.412 0.157 0.883
Cl 0.046 0.605 0.126
Cl 0.873 0.361 0.895
Cl 0.414 0.574 0.888
Cl 0.588 0.819 0.118
Cl 0.049 0.023 0.130
Cl 0.536 0.312 0.107
Si has 4 Se/Cl at 2.01–2.28 Å.
Volume 27.20 Å³/atom. Energy 0.0 meV/atom.
By those neighbours, the Si polyhedra share corners and edges with one another and form isolated groups and sheets. All the bonds between cations and anions together form isolated groups and sheets.

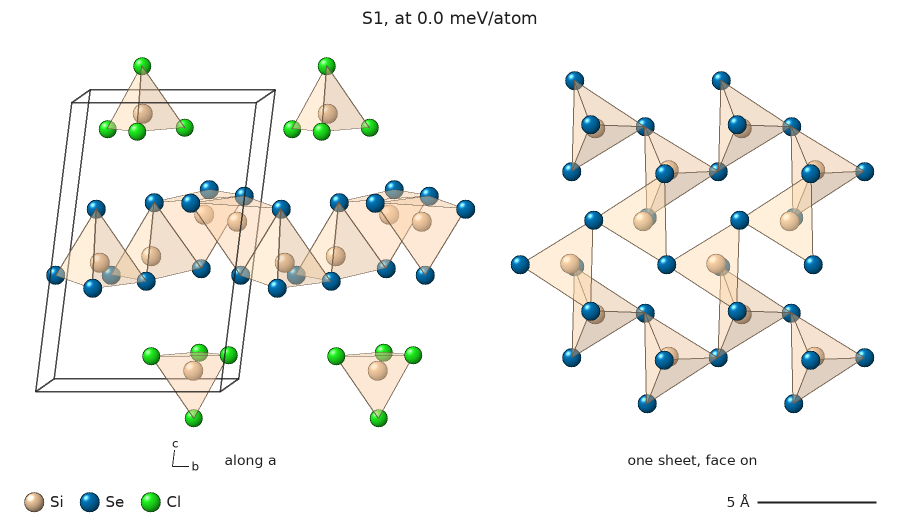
S1, at 0.0 meV/atom, seen along a (left) and as one sheet, face on (right), with its conventional cell outlined. Polyhedra are drawn round Si.

S2, with 22 atoms in the cell that was calculated:
P1; a 6.181, b 7.861, c 12.496, α 90.0, β 81.1, γ 89.9
Si 0.675 0.403 0.443
Si 0.175 0.177 0.444
Si 0.786 0.396 0.946
Si 0.100 0.895 0.073
Si 0.458 0.677 0.577
Si 0.958 0.904 0.579
Se 0.546 0.659 0.394
Se 0.044 0.922 0.396
Se 0.587 0.422 0.626
Se 0.088 0.158 0.628
Se 0.596 0.910 0.650
Se 0.097 0.669 0.649
Se 0.037 0.411 0.373
Se 0.536 0.169 0.372
Cl 0.162 0.894 0.910
Cl 0.656 0.188 0.886
Cl 0.231 0.687 0.131
Cl 0.113 0.395 0.898
Cl 0.656 0.607 0.890
Cl 0.774 0.896 0.122
Cl 0.231 0.106 0.129
Cl 0.720 0.392 0.109
Si has 4 Se/Cl at 2.01–2.28 Å.
Volume 27.27 Å³/atom. Energy +0.8 meV/atom.
By those neighbours, the Si polyhedra share corners and edges with one another and form isolated groups and sheets. All the bonds between cations and anions together form isolated groups and sheets.

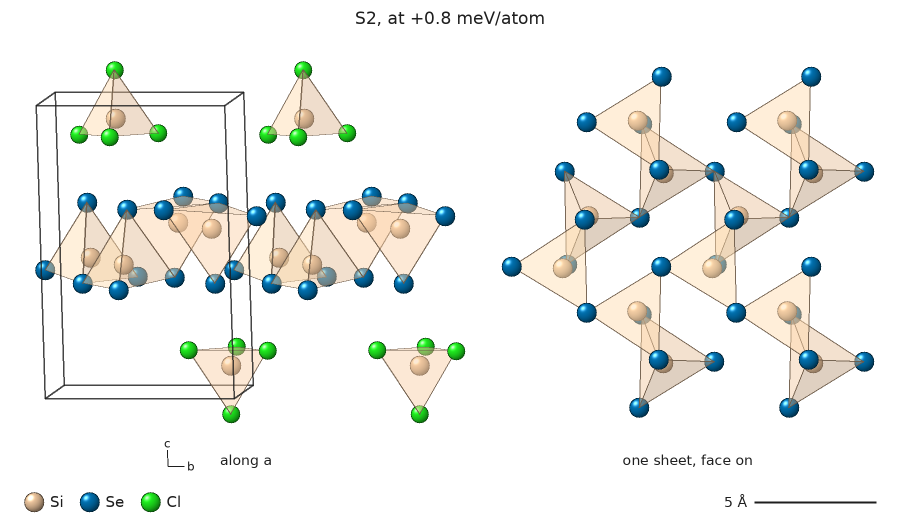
S2, at +0.8 meV/atom, seen along a (left) and as one sheet, face on (right), with its conventional cell outlined. Polyhedra are drawn round Si.

S3, with 22 atoms in the cell that was calculated:
P1; a 6.170, b 7.898, c 12.469, α 98.2, β 93.1, γ 90.0
Si 0.670 0.471 0.565
Si 0.170 0.244 0.564
Si 0.512 0.353 0.058
Si 0.146 0.831 0.933
Si 0.829 0.714 0.430
Si 0.330 0.941 0.430
Se 0.818 0.737 0.613
Se 0.320 0.001 0.614
Se 0.681 0.448 0.381
Se 0.180 0.183 0.380
Se 0.662 0.931 0.358
Se 0.162 0.691 0.359
Se 0.337 0.493 0.635
Se 0.838 0.254 0.636
Cl 0.148 0.869 0.096
Cl 0.668 0.159 0.117
Cl 0.993 0.608 0.877
Cl 0.205 0.362 0.106
Cl 0.665 0.576 0.114
Cl 0.454 0.821 0.886
Cl 0.991 0.024 0.873
Cl 0.508 0.315 0.894
Si has 4 Se/Cl at 2.01–2.28 Å.
Volume 27.30 Å³/atom. Energy +0.9 meV/atom.
By those neighbours, the Si polyhedra share corners and edges with one another and form isolated groups and sheets. All the bonds between cations and anions together form isolated groups and sheets.

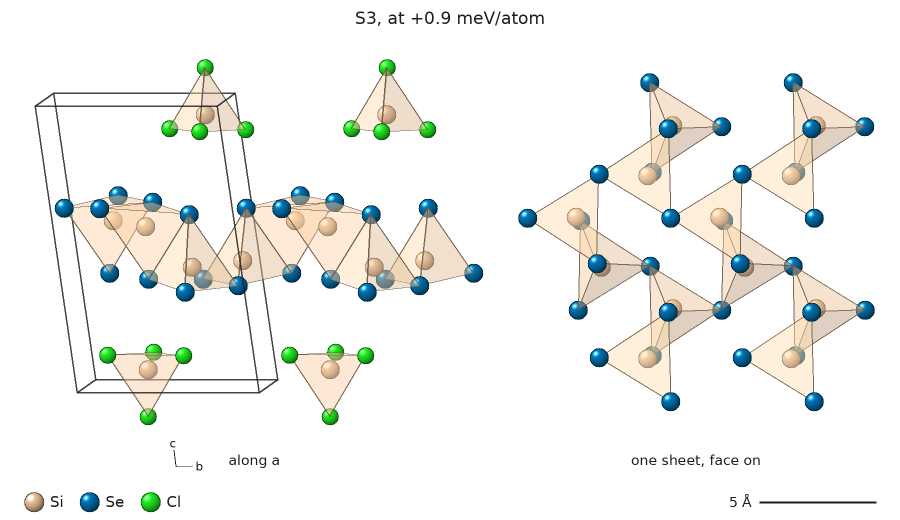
S3, at +0.9 meV/atom, seen along a (left) and as one sheet, face on (right), with its conventional cell outlined. Polyhedra are drawn round Si.

S4, with 22 atoms in the cell that was calculated:
P1; a 6.177, b 7.868, c 12.579, α 97.5, β 97.3, γ 90.1
Si 0.533 0.464 0.565
Si 0.034 0.691 0.566
Si 0.619 0.574 0.063
Si 0.235 0.053 0.936
Si 0.324 0.162 0.433
Si 0.824 0.935 0.432
Se 0.401 0.220 0.616
Se 0.901 0.956 0.615
Se 0.457 0.406 0.383
Se 0.957 0.670 0.384
Se 0.465 0.913 0.361
Se 0.967 0.154 0.360
Se 0.891 0.472 0.638
Se 0.393 0.712 0.637
Cl 0.264 0.086 0.098
Cl 0.786 0.795 0.119
Cl 0.073 0.250 0.877
Cl 0.591 0.540 0.900
Cl 0.781 0.377 0.121
Cl 0.321 0.586 0.111
Cl 0.534 0.041 0.887
Cl 0.069 0.831 0.879
Si has 4 Se/Cl at 2.01–2.28 Å.
Volume 27.32 Å³/atom. Energy +1.2 meV/atom.
By those neighbours, the Si polyhedra share corners and edges with one another and form isolated groups and sheets. All the bonds between cations and anions together form isolated groups and sheets.

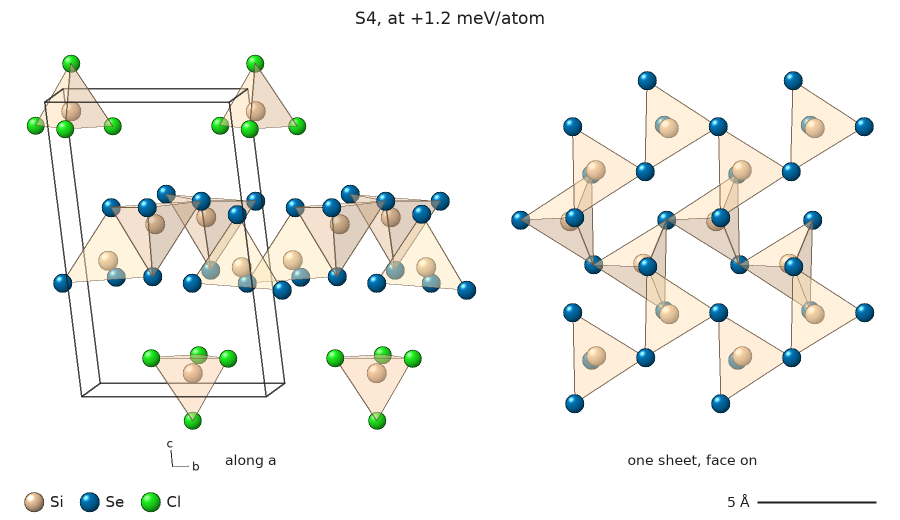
S4, at +1.2 meV/atom, seen along a (left) and as one sheet, face on (right), with its conventional cell outlined. Polyhedra are drawn round Si.

S5, with 22 atoms in the cell that was calculated:
P-1; a 6.183, b 7.853, c 12.557, α 97.9, β 96.9, γ 90.1
Si 2i 0.571 0.349 0.433
Si 2i 0.070 0.121 0.432
Si 2i 0.161 0.239 0.938
Se 2i 0.413 0.592 0.384
Se 2i 0.914 0.855 0.385
Se 2i 0.607 0.901 0.639
Se 2i 0.108 0.660 0.640
Cl 2i 0.789 0.724 0.899
Cl 2i 0.295 0.016 0.882
Cl 2i 0.701 0.565 0.120
Cl 2i 0.839 0.229 0.888
Si has 4 Se/Cl at 2.01–2.28 Å.
Volume 27.25 Å³/atom. Energy +1.3 meV/atom.
By those neighbours, the Si polyhedra share corners and edges with one another and form isolated groups and sheets. All the bonds between cations and anions together form isolated groups and sheets.

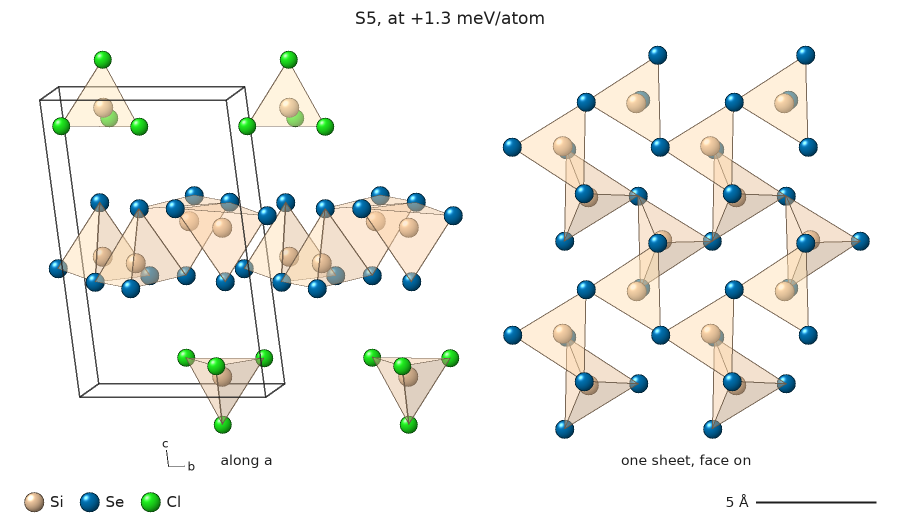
S5, at +1.3 meV/atom, seen along a (left) and as one sheet, face on (right), with its conventional cell outlined. Polyhedra are drawn round Si.

S6, with 22 atoms in the cell that was calculated:
P-1; a 6.174, b 7.874, c 12.781, α 82.3, β 77.7, γ 89.9
Si 2i 0.558 0.122 0.067
Si 2i 0.059 0.349 0.066
Si 2i 0.795 0.239 0.563
Se 2i 0.392 0.856 0.115
Se 2i 0.892 0.592 0.116
Se 2i 0.634 0.660 0.862
Se 2i 0.132 0.901 0.862
Cl 2i 0.147 0.725 0.600
Cl 2i 0.620 0.434 0.621
Cl 2i 0.377 0.983 0.381
Cl 2i 0.086 0.228 0.611
Si has 4 Se/Cl at 2.01–2.28 Å.
Volume 27.33 Å³/atom. Energy +1.4 meV/atom.
By those neighbours, the Si polyhedra share corners and edges with one another and form isolated groups and sheets. All the bonds between cations and anions together form isolated groups and sheets.

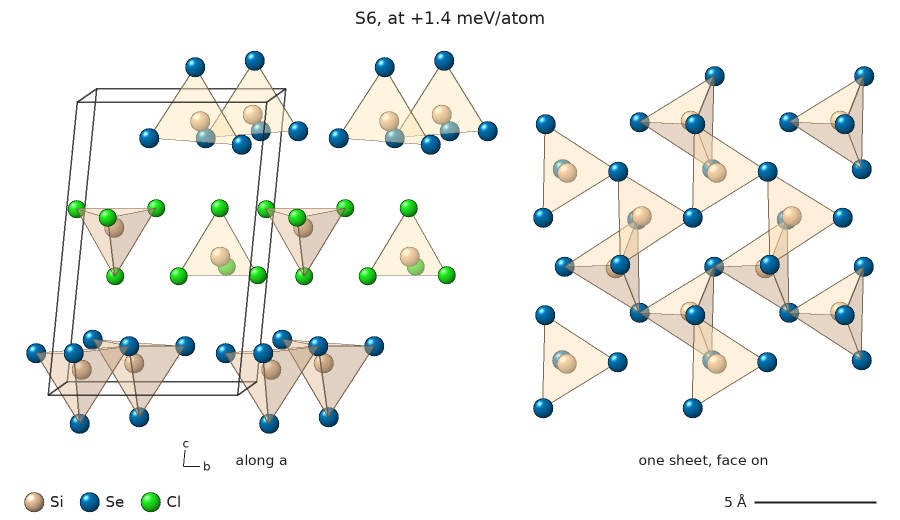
S6, at +1.4 meV/atom, seen along a (left) and as one sheet, face on (right), with its conventional cell outlined. Polyhedra are drawn round Si.

S7, with 44 atoms in the cell that was calculated:
P1; a 7.917, b 12.358, c 13.685, α 70.7, β 73.7, γ 89.9
Si 0.575 0.565 0.561
Si 0.349 0.316 0.561
Si 0.342 0.745 0.050
Si 0.895 0.963 0.931
Si 0.913 0.524 0.431
Si 0.139 0.775 0.430
Si 0.575 0.065 0.561
Si 0.349 0.816 0.561
Si 0.342 0.245 0.050
Si 0.896 0.463 0.931
Si 0.913 0.024 0.431
Si 0.139 0.275 0.430
Se 0.801 0.473 0.614
Se 0.070 0.228 0.613
Se 0.687 0.616 0.378
Se 0.418 0.364 0.378
Se 0.181 0.627 0.365
Se 0.941 0.381 0.358
Se 0.547 0.709 0.632
Se 0.308 0.460 0.631
Se 0.801 0.973 0.614
Se 0.070 0.728 0.613
Se 0.687 0.116 0.378
Se 0.417 0.864 0.378
Se 0.181 0.127 0.365
Se 0.941 0.881 0.358
Se 0.547 0.209 0.633
Se 0.308 0.960 0.631
Cl 0.814 0.411 0.094
Cl 0.103 0.655 0.101
Cl 0.719 0.061 0.872
Cl 0.321 0.384 0.098
Cl 0.321 0.884 0.098
Cl 0.515 0.646 0.112
Cl 0.915 0.325 0.883
Cl 0.133 0.055 0.875
Cl 0.814 0.911 0.094
Cl 0.104 0.154 0.102
Cl 0.719 0.561 0.871
Cl 0.428 0.798 0.887
Cl 0.516 0.146 0.112
Cl 0.429 0.298 0.887
Cl 0.915 0.825 0.883
Cl 0.133 0.556 0.874
Si has 4 Se/Cl at 2.01–2.28 Å.
Volume 27.43 Å³/atom. Energy +2.6 meV/atom.
By those neighbours, the Si polyhedra share corners and edges with one another and form isolated groups and sheets. All the bonds between cations and anions together form isolated groups and sheets.

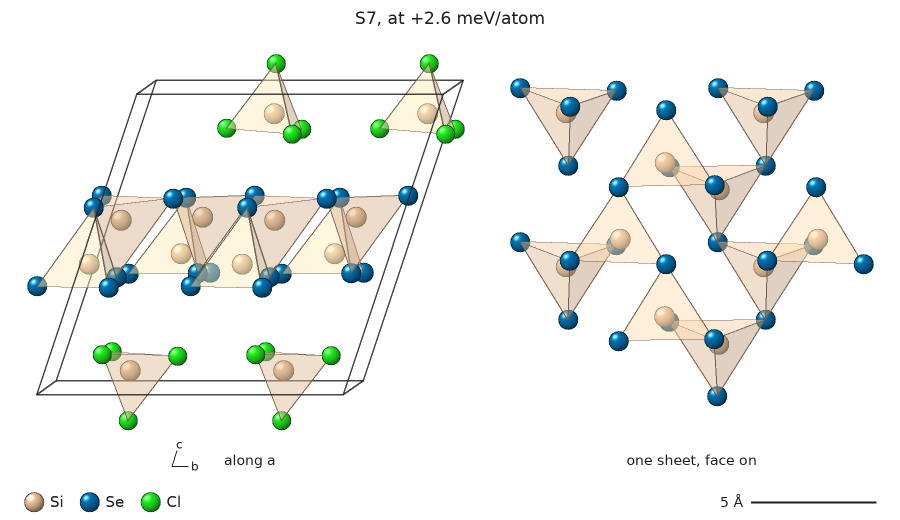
S7, at +2.6 meV/atom, seen along a (left) and as one sheet, face on (right), with its conventional cell outlined. Polyhedra are drawn round Si.

S8, with 44 atoms in the cell that was calculated:
P1; a 6.164, b 12.480, c 15.909, α 98.0, β 90.1, γ 91.4
Si 0.314 0.438 0.765
Si 0.815 0.437 0.878
Si 0.581 0.941 0.830
Si 0.105 0.066 0.585
Si 0.149 0.573 0.644
Si 0.650 0.573 0.530
Si 0.315 0.437 0.265
Si 0.816 0.439 0.379
Si 0.581 0.939 0.317
Si 0.932 0.067 0.086
Si 0.147 0.570 0.143
Si 0.647 0.569 0.029
Se 0.170 0.391 0.632
Se 0.670 0.390 0.500
Se 0.291 0.621 0.776
Se 0.793 0.620 0.909
Se 0.313 0.644 0.536
Se 0.813 0.645 0.653
Se 0.652 0.368 0.754
Se 0.152 0.366 0.872
Se 0.173 0.387 0.133
Se 0.669 0.386 0.998
Se 0.291 0.620 0.275
Se 0.795 0.622 0.409
Se 0.309 0.640 0.034
Se 0.809 0.640 0.153
Se 0.653 0.367 0.256
Se 0.153 0.367 0.374
Cl 0.028 0.906 0.566
Cl 0.432 0.879 0.926
Cl 0.985 0.130 0.698
Cl 0.895 0.898 0.826
Cl 0.436 0.883 0.719
Cl 0.428 0.094 0.585
Cl 0.083 0.128 0.990
Cl 0.560 0.103 0.849
Cl 0.944 0.904 0.067
Cl 0.437 0.872 0.412
Cl 0.080 0.124 0.197
Cl 0.897 0.901 0.313
Cl 0.436 0.880 0.206
Cl 0.620 0.113 0.090
Cl 0.972 0.136 0.491
Cl 0.549 0.101 0.337
Si has 4 Se/Cl at 2.01–2.28 Å.
Volume 27.53 Å³/atom. Energy +2.7 meV/atom.
By those neighbours, the Si polyhedra share corners and edges with one another and form isolated groups and sheets. All the bonds between cations and anions together form isolated groups and sheets.

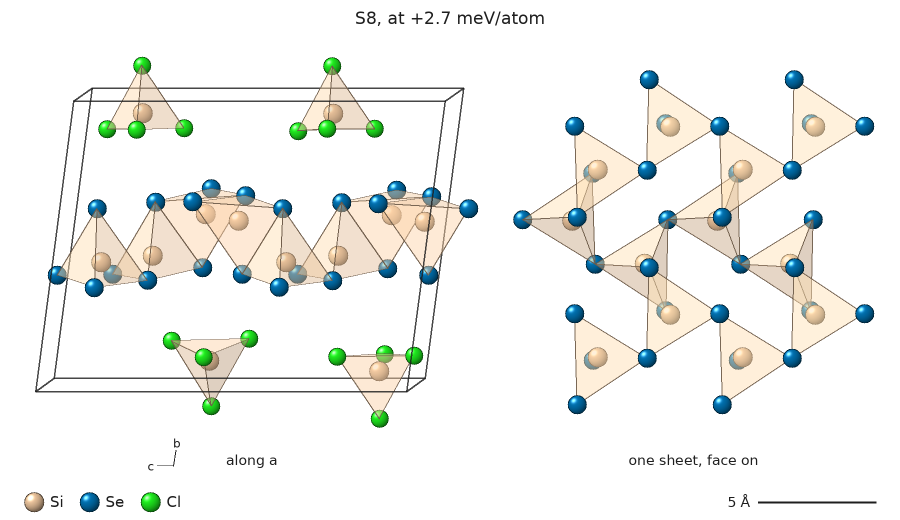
S8, at +2.7 meV/atom, seen along a (left) and as one sheet, face on (right), with its conventional cell outlined. Polyhedra are drawn round Si.

S9, with 44 atoms in the cell that was calculated:
P1; a 6.157, b 12.595, c 15.950, α 98.1, β 90.0, γ 97.5
Si 0.310 0.439 0.769
Si 0.810 0.438 0.882
Si 0.459 0.944 0.838
Si 0.019 0.066 0.589
Si 0.172 0.574 0.649
Si 0.671 0.575 0.535
Si 0.311 0.440 0.270
Si 0.811 0.442 0.384
Si 0.464 0.943 0.321
Si 0.842 0.070 0.092
Si 0.172 0.571 0.147
Si 0.671 0.570 0.033
Se 0.156 0.392 0.637
Se 0.654 0.387 0.003
Se 0.326 0.621 0.781
Se 0.827 0.621 0.914
Se 0.351 0.647 0.542
Se 0.848 0.644 0.660
Se 0.632 0.368 0.758
Se 0.131 0.366 0.876
Se 0.157 0.389 0.138
Se 0.653 0.392 0.504
Se 0.326 0.622 0.279
Se 0.828 0.625 0.415
Se 0.348 0.641 0.038
Se 0.848 0.641 0.157
Se 0.635 0.370 0.261
Se 0.133 0.371 0.379
Cl 0.914 0.906 0.570
Cl 0.297 0.883 0.934
Cl 0.349 0.097 0.592
Cl 0.762 0.899 0.832
Cl 0.296 0.886 0.728
Cl 0.906 0.129 0.701
Cl 0.007 0.130 0.996
Cl 0.479 0.107 0.856
Cl 0.817 0.908 0.073
Cl 0.305 0.878 0.416
Cl 0.004 0.128 0.202
Cl 0.769 0.902 0.316
Cl 0.303 0.885 0.211
Cl 0.541 0.116 0.096
Cl 0.904 0.135 0.495
Cl 0.473 0.105 0.341
Si has 4 Se/Cl at 2.01–2.28 Å.
Volume 27.59 Å³/atom. Energy +3.3 meV/atom.
By those neighbours, the Si polyhedra share corners and edges with one another and form isolated groups and sheets. All the bonds between cations and anions together form isolated groups and sheets.

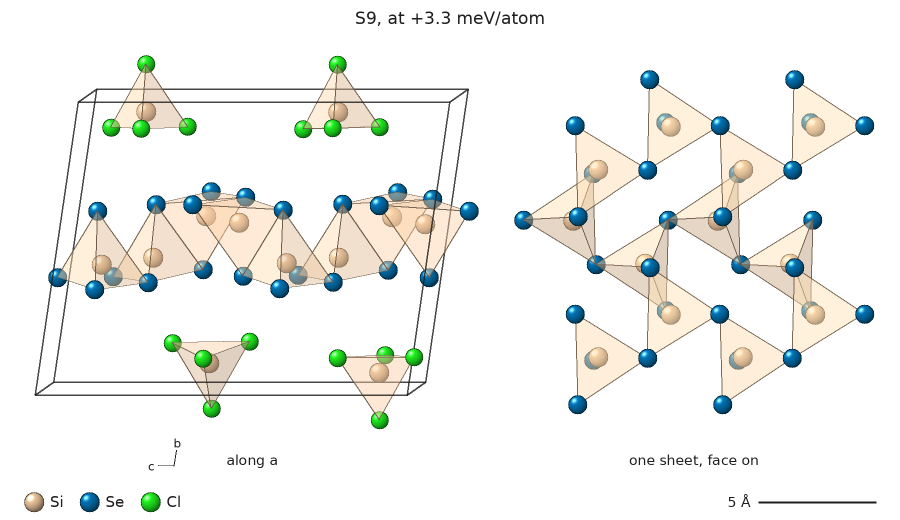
S9, at +3.3 meV/atom, seen along a (left) and as one sheet, face on (right), with its conventional cell outlined. Polyhedra are drawn round Si.

S10, with 22 atoms in the cell that was calculated:
P1; a 6.178, b 7.895, c 12.995, α 107.4, β 91.8, γ 90.1
Si 0.581 0.414 0.575
Si 0.082 0.640 0.575
Si 0.557 0.658 0.066
Si 0.197 0.102 0.946
Si 0.394 0.075 0.445
Si 0.895 0.848 0.443
Se 0.439 0.188 0.627
Se 0.942 0.918 0.625
Se 0.538 0.301 0.392
Se 0.035 0.570 0.393
Se 0.547 0.806 0.378
Se 0.051 0.047 0.372
Se 0.926 0.441 0.646
Se 0.428 0.682 0.645
Cl 0.191 0.184 0.109
Cl 0.704 0.898 0.119
Cl 0.045 0.280 0.887
Cl 0.564 0.574 0.903
Cl 0.714 0.483 0.126
Cl 0.247 0.677 0.111
Cl 0.506 0.081 0.899
Cl 0.047 0.864 0.889
Si has 4 Se/Cl at 2.01–2.28 Å.
Volume 27.48 Å³/atom. Energy +3.3 meV/atom.
By those neighbours, the Si polyhedra share corners and edges with one another and form isolated groups and sheets. All the bonds between cations and anions together form isolated groups and sheets.

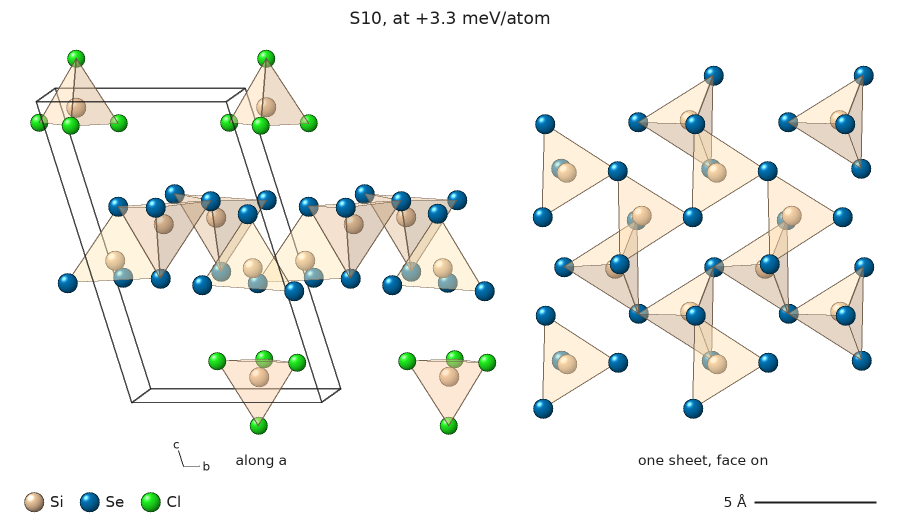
S10, at +3.3 meV/atom, seen along a (left) and as one sheet, face on (right), with its conventional cell outlined. Polyhedra are drawn round Si.

S11, with 22 atoms in the cell that was calculated:
P1; a 6.178, b 7.895, c 13.105, α 107.4, β 97.9, γ 90.1
Si 0.436 0.900 0.434
Si 0.936 0.126 0.434
Si 0.078 0.884 0.944
Si 0.464 0.440 0.062
Si 0.652 0.693 0.566
Si 0.153 0.465 0.564
Se 0.562 0.620 0.384
Se 0.068 0.352 0.382
Se 0.524 0.972 0.617
Se 0.022 0.239 0.617
Se 0.513 0.494 0.637
Se 0.015 0.735 0.631
Se 0.075 0.857 0.363
Se 0.576 0.097 0.363
Cl 0.431 0.356 0.899
Cl 0.906 0.058 0.884
Cl 0.624 0.679 0.119
Cl 0.108 0.971 0.107
Cl 0.920 0.644 0.891
Cl 0.377 0.866 0.899
Cl 0.166 0.461 0.110
Cl 0.633 0.264 0.121
Si has 4 Se/Cl at 2.01–2.28 Å.
Volume 27.43 Å³/atom. Energy +3.3 meV/atom.
By those neighbours, the Si polyhedra share corners and edges with one another and form isolated groups and sheets. All the bonds between cations and anions together form isolated groups and sheets.

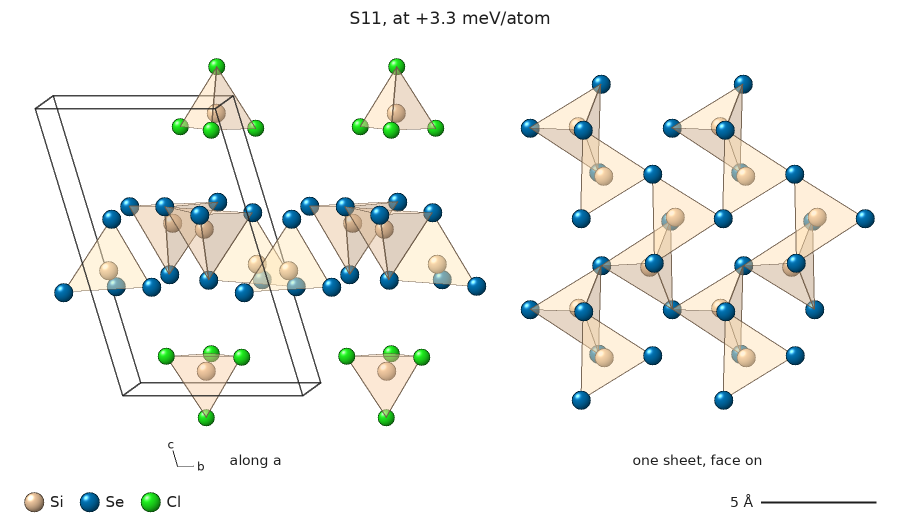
S11, at +3.3 meV/atom, seen along a (left) and as one sheet, face on (right), with its conventional cell outlined. Polyhedra are drawn round Si.

S12, with 44 atoms in the cell that was calculated:
P1; a 6.155, b 12.796, c 15.951, α 97.8, β 90.0, γ 102.5
Si 0.803 0.438 0.767
Si 0.304 0.440 0.881
Si 0.045 0.940 0.334
Si 0.622 0.064 0.085
Si 0.686 0.569 0.644
Si 0.185 0.567 0.530
Si 0.802 0.436 0.267
Si 0.302 0.435 0.380
Si 0.055 0.941 0.817
Si 0.457 0.067 0.587
Si 0.689 0.572 0.147
Si 0.188 0.571 0.033
Se 0.638 0.387 0.635
Se 0.137 0.384 0.500
Se 0.850 0.620 0.776
Se 0.353 0.623 0.912
Se 0.875 0.638 0.535
Se 0.375 0.639 0.654
Se 0.115 0.369 0.758
Se 0.613 0.369 0.876
Se 0.637 0.389 0.135
Se 0.138 0.388 0.001
Se 0.853 0.618 0.279
Se 0.351 0.618 0.410
Se 0.881 0.644 0.039
Se 0.378 0.641 0.157
Se 0.111 0.364 0.256
Se 0.610 0.364 0.374
Cl 0.490 0.904 0.066
Cl 0.873 0.879 0.430
Cl 0.517 0.126 0.197
Cl 0.340 0.896 0.327
Cl 0.871 0.882 0.224
Cl 0.957 0.095 0.089
Cl 0.631 0.126 0.490
Cl 0.094 0.103 0.352
Cl 0.400 0.905 0.569
Cl 0.886 0.877 0.913
Cl 0.634 0.124 0.696
Cl 0.354 0.901 0.811
Cl 0.883 0.881 0.707
Cl 0.166 0.115 0.593
Cl 0.518 0.132 0.990
Cl 0.092 0.103 0.835
Si has 4 Se/Cl at 2.01–2.28 Å.
Volume 27.60 Å³/atom. Energy +3.3 meV/atom.
By those neighbours, the Si polyhedra share corners and edges with one another and form isolated groups and sheets. All the bonds between cations and anions together form isolated groups and sheets.

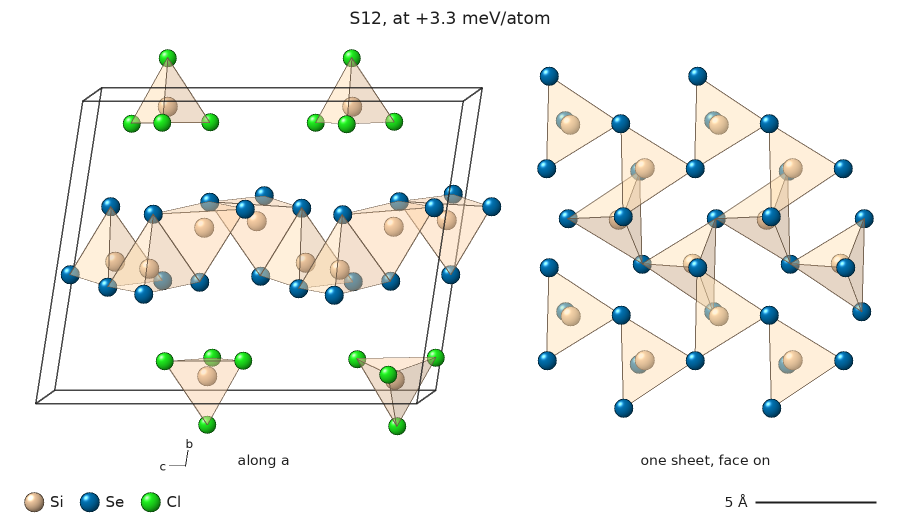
S12, at +3.3 meV/atom, seen along a (left) and as one sheet, face on (right), with its conventional cell outlined. Polyhedra are drawn round Si.

S13, with 44 atoms in the cell that was calculated:
P1; a 6.146, b 12.640, c 16.007, α 98.2, β 90.0, γ 98.9
Si 0.812 0.442 0.767
Si 0.314 0.444 0.882
Si 0.049 0.947 0.335
Si 0.597 0.069 0.087
Si 0.679 0.573 0.646
Si 0.178 0.572 0.532
Si 0.813 0.441 0.267
Si 0.313 0.440 0.381
Si 0.053 0.946 0.818
Si 0.443 0.071 0.588
Si 0.683 0.576 0.147
Si 0.182 0.576 0.033
Se 0.655 0.391 0.636
Se 0.155 0.389 0.500
Se 0.836 0.624 0.777
Se 0.339 0.627 0.913
Se 0.858 0.642 0.537
Se 0.358 0.643 0.655
Se 0.134 0.373 0.758
Se 0.633 0.373 0.876
Se 0.656 0.394 0.135
Se 0.156 0.393 0.002
Se 0.839 0.624 0.279
Se 0.337 0.623 0.412
Se 0.863 0.648 0.040
Se 0.362 0.646 0.157
Se 0.132 0.370 0.257
Se 0.632 0.369 0.374
Cl 0.493 0.908 0.067
Cl 0.883 0.884 0.429
Cl 0.484 0.131 0.198
Cl 0.350 0.902 0.329
Cl 0.885 0.890 0.224
Cl 0.929 0.103 0.090
Cl 0.609 0.130 0.492
Cl 0.075 0.109 0.355
Cl 0.408 0.908 0.569
Cl 0.894 0.883 0.914
Cl 0.611 0.128 0.698
Cl 0.359 0.906 0.813
Cl 0.890 0.885 0.708
Cl 0.145 0.118 0.594
Cl 0.480 0.136 0.992
Cl 0.068 0.108 0.836
Si has 4 Se/Cl at 2.01–2.28 Å.
Volume 27.63 Å³/atom. Energy +3.4 meV/atom.
By those neighbours, the Si polyhedra share corners and edges with one another and form isolated groups and sheets. All the bonds between cations and anions together form isolated groups and sheets.

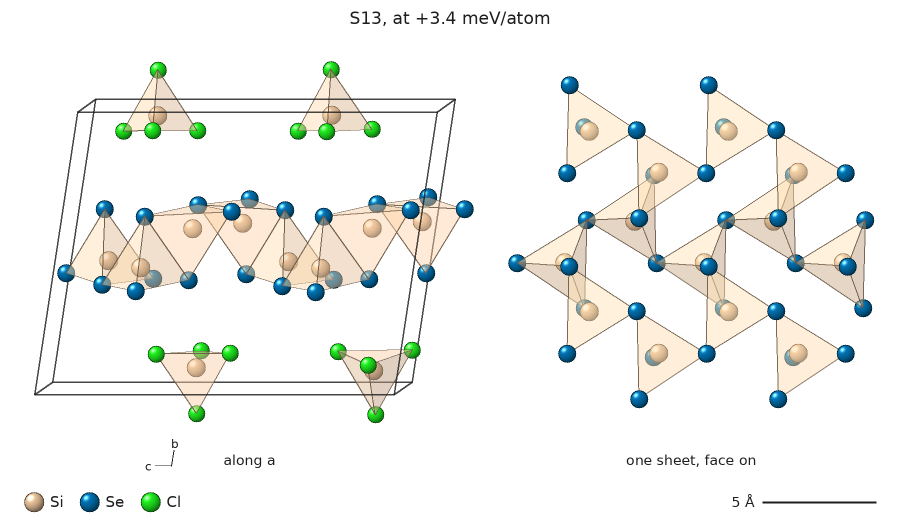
S13, at +3.4 meV/atom, seen along a (left) and as one sheet, face on (right), with its conventional cell outlined. Polyhedra are drawn round Si.

S14, with 22 atoms in the cell that was calculated:
P1; a 6.175, b 7.910, c 12.967, α 107.2, β 90.8, γ 90.1
Si 0.463 0.429 0.568
Si 0.964 0.655 0.568
Si 0.431 0.666 0.058
Si 0.778 0.113 0.940
Si 0.280 0.092 0.438
Si 0.782 0.865 0.437
Se 0.319 0.203 0.621
Se 0.825 0.933 0.619
Se 0.425 0.318 0.386
Se 0.922 0.587 0.385
Se 0.436 0.823 0.372
Se 0.939 0.064 0.366
Se 0.806 0.456 0.639
Se 0.306 0.697 0.638
Cl 0.796 0.193 0.103
Cl 0.289 0.905 0.110
Cl 0.928 0.290 0.881
Cl 0.410 0.581 0.896
Cl 0.746 0.687 0.105
Cl 0.281 0.491 0.119
Cl 0.465 0.091 0.891
Cl 0.922 0.876 0.884
Si has 4 Se/Cl at 2.01–2.28 Å.
Volume 27.50 Å³/atom. Energy +3.4 meV/atom.
By those neighbours, the Si polyhedra share corners and edges with one another and form isolated groups and sheets. All the bonds between cations and anions together form isolated groups and sheets.

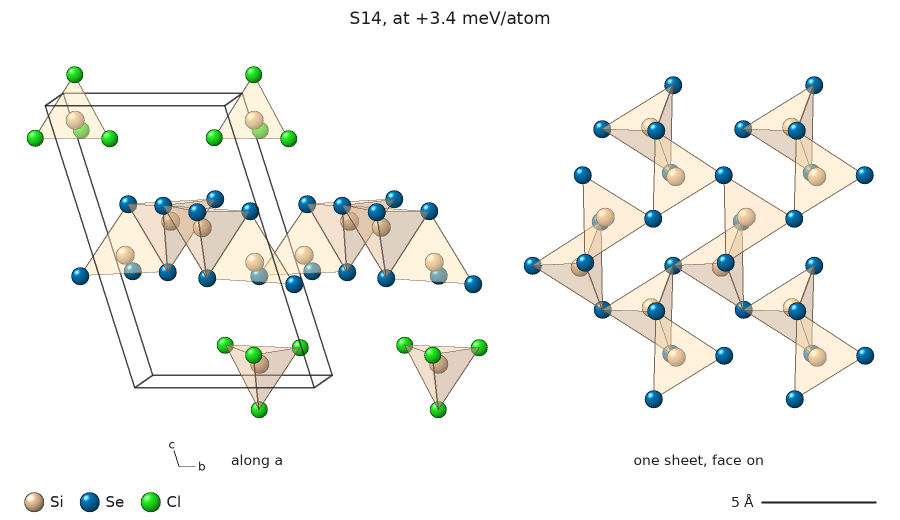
S14, at +3.4 meV/atom, seen along a (left) and as one sheet, face on (right), with its conventional cell outlined. Polyhedra are drawn round Si.

S15, with 22 atoms in the cell that was calculated:
P1; a 6.185, b 7.877, c 13.155, α 73.4, β 79.6, γ 89.9
Si 0.077 0.095 0.434
Si 0.577 0.322 0.434
Si 0.552 0.326 0.946
Si 0.156 0.773 0.066
Si 0.205 0.758 0.565
Si 0.704 0.532 0.566
Se 0.765 0.122 0.363
Se 0.243 0.867 0.383
Se 0.038 0.986 0.617
Se 0.541 0.253 0.617
Se 0.019 0.490 0.634
Se 0.516 0.733 0.637
Se 0.264 0.363 0.364
Se 0.739 0.600 0.384
Cl 0.717 0.564 0.896
Cl 0.261 0.348 0.897
Cl 0.981 0.951 0.124
Cl 0.501 0.239 0.109
Cl 0.728 0.152 0.884
Cl 0.205 0.852 0.903
Cl 0.449 0.754 0.113
Cl 0.991 0.534 0.122
Si has 4 Se/Cl at 2.01–2.28 Å.
Volume 27.42 Å³/atom. Energy +3.4 meV/atom.
By those neighbours, the Si polyhedra share corners and edges with one another and form isolated groups and sheets. All the bonds between cations and anions together form isolated groups and sheets.

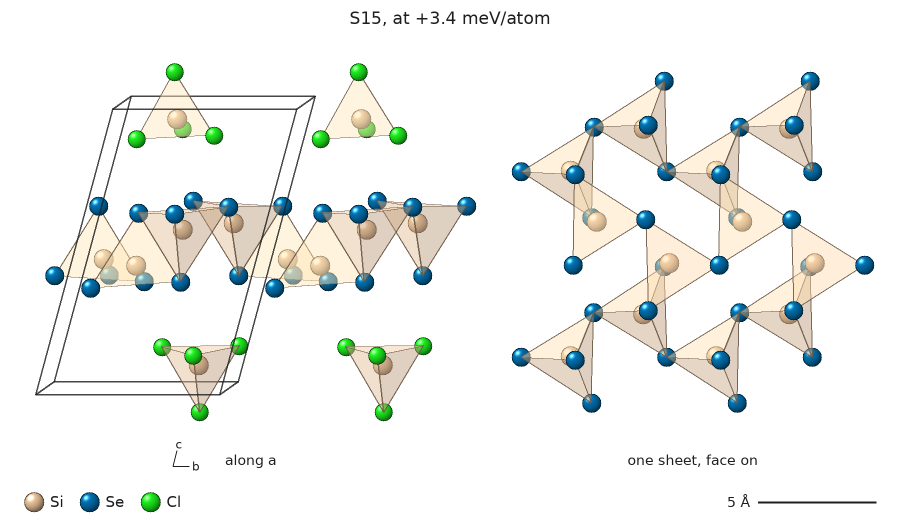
S15, at +3.4 meV/atom, seen along a (left) and as one sheet, face on (right), with its conventional cell outlined. Polyhedra are drawn round Si.

S16, with 22 atoms in the cell that was calculated:
P1; a 6.166, b 7.943, c 12.970, α 107.3, β 92.9, γ 90.1
Si 0.480 0.417 0.571
Si 0.980 0.643 0.571
Si 0.413 0.650 0.062
Si 0.750 0.098 0.944
Si 0.286 0.080 0.442
Si 0.788 0.853 0.440
Se 0.340 0.192 0.624
Se 0.846 0.921 0.622
Se 0.426 0.305 0.388
Se 0.923 0.575 0.388
Se 0.436 0.812 0.375
Se 0.939 0.051 0.369
Se 0.828 0.445 0.641
Se 0.329 0.684 0.641
Cl 0.782 0.178 0.107
Cl 0.274 0.888 0.113
Cl 0.896 0.274 0.885
Cl 0.380 0.564 0.899
Cl 0.731 0.672 0.109
Cl 0.266 0.477 0.123
Cl 0.433 0.078 0.896
Cl 0.887 0.860 0.887
Si has 4 Se/Cl at 2.01–2.28 Å.
Volume 27.53 Å³/atom. Energy +3.5 meV/atom.
By those neighbours, the Si polyhedra share corners and edges with one another and form isolated groups and sheets. All the bonds between cations and anions together form isolated groups and sheets.

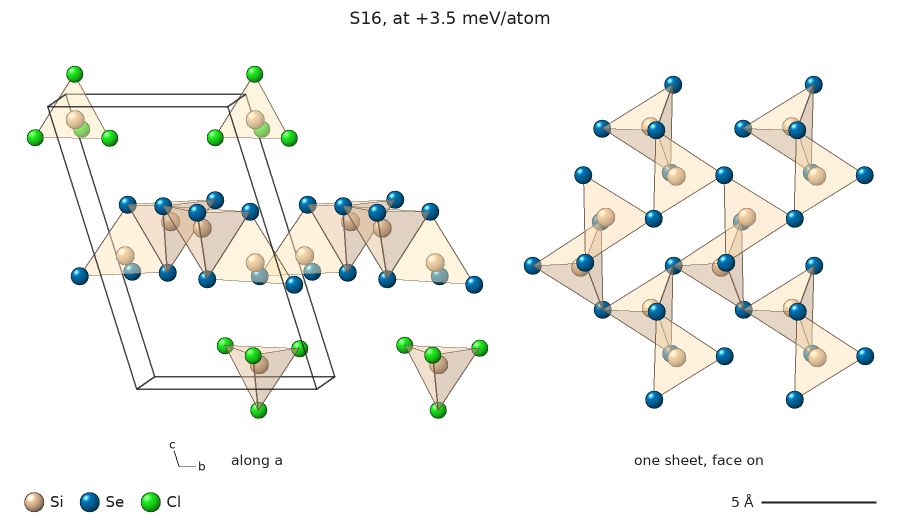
S16, at +3.5 meV/atom, seen along a (left) and as one sheet, face on (right), with its conventional cell outlined. Polyhedra are drawn round Si.

S17, with 22 atoms in the cell that was calculated:
P1; a 6.185, b 7.879, c 13.037, α 74.1, β 81.8, γ 90.0
Si 0.379 0.421 0.419
Si 0.880 0.648 0.418
Si 0.575 0.647 0.927
Si 0.889 0.097 0.048
Si 0.518 0.087 0.550
Si 0.018 0.861 0.550
Se 0.540 0.191 0.368
Se 0.039 0.924 0.368
Se 0.357 0.317 0.601
Se 0.859 0.584 0.600
Se 0.337 0.821 0.619
Se 0.837 0.064 0.620
Se 0.062 0.446 0.347
Se 0.560 0.687 0.349
Cl 0.952 0.170 0.885
Cl 0.439 0.883 0.880
Cl 0.023 0.278 0.106
Cl 0.521 0.563 0.090
Cl 0.440 0.471 0.866
Cl 0.899 0.672 0.875
Cl 0.564 0.077 0.096
Cl 0.018 0.861 0.105
Si has 4 Se/Cl at 2.01–2.28 Å.
Volume 27.47 Å³/atom. Energy +3.5 meV/atom.
By those neighbours, the Si polyhedra share corners and edges with one another and form isolated groups and sheets. All the bonds between cations and anions together form isolated groups and sheets.

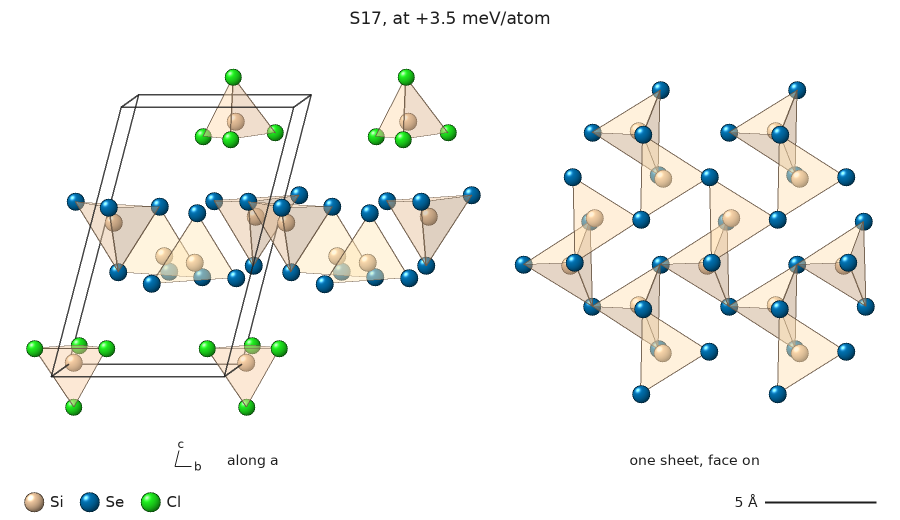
S17, at +3.5 meV/atom, seen along a (left) and as one sheet, face on (right), with its conventional cell outlined. Polyhedra are drawn round Si.

S18, with 22 atoms in the cell that was calculated:
P1; a 6.187, b 7.888, c 12.998, α 104.2, β 98.5, γ 90.0
Si 0.536 0.140 0.562
Si 0.037 0.915 0.564
Si 0.620 0.714 0.065
Si 0.232 0.163 0.948
Si 0.672 0.362 0.432
Si 0.173 0.588 0.433
Se 0.697 0.413 0.613
Se 0.196 0.682 0.614
Se 0.512 0.088 0.381
Se 0.013 0.822 0.382
Se 0.490 0.567 0.362
Se 0.990 0.327 0.361
Se 0.218 0.177 0.631
Se 0.718 0.936 0.633
Cl 0.260 0.222 0.109
Cl 0.784 0.528 0.123
Cl 0.077 0.927 0.886
Cl 0.586 0.650 0.903
Cl 0.322 0.733 0.111
Cl 0.786 0.946 0.124
Cl 0.532 0.154 0.905
Cl 0.059 0.347 0.892
Si has 4 Se/Cl at 2.01–2.28 Å.
Volume 27.63 Å³/atom. Energy +4.0 meV/atom.

S19, with 22 atoms in the cell that was calculated:
P1; a 6.179, b 7.881, c 13.174, α 106.5, β 100.1, γ 90.1
Si 0.318 0.431 0.569
Si 0.818 0.657 0.568
Si 0.452 0.665 0.058
Si 0.759 0.112 0.939
Si 0.090 0.094 0.438
Si 0.590 0.867 0.436
Se 0.192 0.203 0.620
Se 0.693 0.935 0.618
Se 0.217 0.323 0.387
Se 0.716 0.590 0.386
Se 0.222 0.826 0.369
Se 0.725 0.069 0.367
Se 0.684 0.457 0.639
Se 0.184 0.699 0.639
Cl 0.833 0.190 0.101
Cl 0.326 0.903 0.109
Cl 0.891 0.290 0.881
Cl 0.378 0.579 0.896
Cl 0.781 0.686 0.106
Cl 0.324 0.490 0.121
Cl 0.431 0.091 0.890
Cl 0.883 0.874 0.883
Si has 4 Se/Cl at 2.01–2.28 Å.
Volume 27.49 Å³/atom. Energy +4.1 meV/atom.

S20, with 22 atoms in the cell that was calculated:
P1; a 6.156, b 7.958, c 12.508, α 90.1, β 94.8, γ 90.0
Si 0.725 0.515 0.421
Si 0.225 0.744 0.417
Si 0.534 0.733 0.921
Si 0.057 0.235 0.053
Si 0.920 0.243 0.553
Si 0.421 0.015 0.551
Se 0.857 0.262 0.372
Se 0.361 0.996 0.369
Se 0.787 0.497 0.603
Se 0.285 0.763 0.598
Se 0.773 0.011 0.624
Se 0.274 0.248 0.622
Se 0.374 0.511 0.348
Se 0.871 0.747 0.349
Cl 0.962 0.230 0.895
Cl 0.852 0.737 0.893
Cl 0.939 0.445 0.117
Cl 0.389 0.941 0.855
Cl 0.395 0.526 0.852
Cl 0.384 0.233 0.080
Cl 0.935 0.031 0.122
Cl 0.494 0.731 0.079
Si has 4 Se/Cl at 2.01–2.28 Å.
Volume 27.76 Å³/atom. Energy +4.1 meV/atom.

S21, with 22 atoms in the cell that was calculated:
P1; a 6.155, b 7.978, c 12.591, α 97.9, β 94.0, γ 90.1
Si 0.663 0.462 0.554
Si 0.162 0.234 0.553
Si 0.626 0.347 0.051
Si 0.111 0.821 0.920
Si 0.815 0.705 0.420
Si 0.316 0.933 0.421
Se 0.809 0.726 0.601
Se 0.311 0.992 0.602
Se 0.667 0.442 0.372
Se 0.166 0.175 0.371
Se 0.646 0.922 0.349
Se 0.146 0.686 0.350
Se 0.332 0.480 0.625
Se 0.831 0.245 0.624
Cl 0.068 0.858 0.079
Cl 0.499 0.159 0.119
Cl 0.971 0.598 0.857
Cl 0.952 0.350 0.080
Cl 0.509 0.571 0.115
Cl 0.429 0.816 0.892
Cl 0.968 0.010 0.851
Cl 0.540 0.311 0.892
Si has 4 Se/Cl at 2.01–2.28 Å.
Volume 27.77 Å³/atom. Energy +4.4 meV/atom.

S22, with 22 atoms in the cell that was calculated:
P1; a 6.176, b 7.947, c 12.540, α 98.2, β 94.4, γ 90.3
Si 0.650 0.607 0.418
Si 0.150 0.381 0.418
Si 0.236 0.998 0.926
Si 0.903 0.524 0.038
Si 0.489 0.910 0.546
Si 0.988 0.135 0.546
Se 0.502 0.847 0.364
Se 0.995 0.120 0.363
Se 0.637 0.670 0.600
Se 0.144 0.397 0.601
Se 0.660 0.158 0.617
Se 0.155 0.915 0.612
Se 0.983 0.602 0.352
Se 0.478 0.359 0.347
Cl 0.857 0.493 0.875
Cl 0.382 0.783 0.865
Cl 0.773 0.323 0.093
Cl 0.283 0.030 0.089
Cl 0.366 0.199 0.871
Cl 0.916 0.980 0.881
Cl 0.223 0.542 0.083
Cl 0.758 0.739 0.099
Si has 4 Se/Cl at 2.01–2.28 Å.
Volume 27.61 Å³/atom. Energy +4.8 meV/atom.

S23, with 22 atoms in the cell that was calculated:
P1; a 6.170, b 7.984, c 12.865, α 81.3, β 76.4, γ 89.8
Si 0.369 0.359 0.554
Si 0.868 0.133 0.554
Si 0.135 0.744 0.046
Si 0.844 0.274 0.934
Si 0.612 0.664 0.427
Si 0.112 0.890 0.427
Se 0.479 0.596 0.609
Se 0.987 0.872 0.610
Se 0.501 0.426 0.372
Se 0.994 0.151 0.371
Se 0.488 0.913 0.356
Se 0.988 0.670 0.362
Se 0.993 0.353 0.619
Se 0.493 0.110 0.625
Cl 0.749 0.240 0.098
Cl 0.262 0.529 0.107
Cl 0.731 0.075 0.881
Cl 0.800 0.728 0.094
Cl 0.250 0.944 0.100
Cl 0.180 0.292 0.887
Cl 0.717 0.490 0.874
Cl 0.231 0.779 0.883
Si has 4 Se/Cl at 2.01–2.28 Å.
Volume 27.66 Å³/atom. Energy +4.9 meV/atom.

S24, with 22 atoms in the cell that was calculated:
P1; a 6.144, b 7.994, c 12.900, α 97.6, β 102.6, γ 90.0
Si 0.570 0.464 0.570
Si 0.070 0.693 0.571
Si 0.611 0.573 0.069
Si 0.055 0.050 0.939
Si 0.335 0.164 0.439
Si 0.834 0.935 0.437
Se 0.452 0.223 0.620
Se 0.949 0.955 0.618
Se 0.453 0.404 0.389
Se 0.956 0.673 0.390
Se 0.460 0.917 0.367
Se 0.961 0.153 0.369
Se 0.944 0.476 0.640
Se 0.445 0.711 0.641
Cl 0.191 0.086 0.098
Cl 0.774 0.794 0.134
Cl 0.156 0.240 0.871
Cl 0.603 0.537 0.911
Cl 0.772 0.383 0.138
Cl 0.301 0.581 0.098
Cl 0.719 0.042 0.910
Cl 0.159 0.829 0.875
Si has 4 Se/Cl at 2.01–2.28 Å.
Volume 27.84 Å³/atom. Energy +4.9 meV/atom.

S25, with 44 atoms in the cell that was calculated:
P1; a 6.149, b 13.012, c 16.129, α 71.5, β 89.8, γ 88.2
Si 0.349 0.562 0.430
Si 0.848 0.562 0.543
Si 0.403 0.054 0.815
Si 0.913 0.938 0.585
Si 0.536 0.432 0.327
Si 0.035 0.430 0.214
Si 0.348 0.561 0.931
Si 0.848 0.560 0.045
Si 0.397 0.050 0.293
Si 0.054 0.933 0.085
Si 0.535 0.435 0.826
Si 0.033 0.434 0.712
Se 0.488 0.615 0.292
Se 0.981 0.612 0.156
Se 0.397 0.379 0.465
Se 0.899 0.380 0.602
Se 0.385 0.366 0.227
Se 0.882 0.360 0.347
Se 0.002 0.632 0.410
Se 0.501 0.633 0.527
Se 0.487 0.618 0.793
Se 0.980 0.616 0.654
Se 0.396 0.378 0.964
Se 0.901 0.377 0.102
Se 0.384 0.370 0.725
Se 0.881 0.364 0.846
Se 0.001 0.631 0.911
Se 0.501 0.628 0.030
Cl 0.943 0.101 0.544
Cl 0.537 0.112 0.905
Cl 0.065 0.875 0.702
Cl 0.085 0.097 0.801
Cl 0.553 0.114 0.699
Cl 0.599 0.898 0.599
Cl 0.909 0.877 0.997
Cl 0.442 0.891 0.857
Cl 0.030 0.096 0.045
Cl 0.542 0.098 0.386
Cl 0.906 0.873 0.202
Cl 0.080 0.097 0.283
Cl 0.543 0.117 0.177
Cl 0.369 0.884 0.097
Cl 0.051 0.878 0.496
Cl 0.426 0.888 0.327
Si has 4 Se/Cl at 2.01–2.28 Å.
Volume 27.80 Å³/atom. Energy +5.2 meV/atom.

S26, with 22 atoms in the cell that was calculated:
P1; a 6.176, b 7.943, c 12.603, α 99.0, β 94.9, γ 90.2
Si 0.416 0.977 0.551
Si 0.916 0.752 0.552
Si 0.347 0.360 0.045
Si 0.981 0.829 0.933
Si 0.576 0.220 0.424
Si 0.074 0.446 0.424
Se 0.572 0.240 0.606
Se 0.066 0.513 0.605
Se 0.421 0.957 0.369
Se 0.924 0.684 0.370
Se 0.407 0.440 0.358
Se 0.903 0.196 0.353
Se 0.088 0.002 0.621
Se 0.585 0.760 0.620
Cl 0.996 0.862 0.095
Cl 0.495 0.160 0.098
Cl 0.815 0.612 0.871
Cl 0.043 0.378 0.092
Cl 0.515 0.577 0.104
Cl 0.283 0.812 0.884
Cl 0.830 0.029 0.881
Cl 0.334 0.324 0.882
Si has 4 Se/Cl at 2.01–2.28 Å.
Volume 27.64 Å³/atom. Energy +5.7 meV/atom.

S27, with 44 atoms in the cell that was calculated:
P1; a 7.843, b 12.438, c 13.652, α 66.3, β 82.7, γ 89.9
Si 0.498 0.413 0.567
Si 0.261 0.384 0.431
Si 0.351 0.245 0.947
Si 0.817 0.517 0.066
Si 0.728 0.654 0.570
Si 0.027 0.625 0.435
Si 0.455 0.125 0.436
Si 0.224 0.882 0.434
Si 0.348 0.754 0.938
Si 0.828 0.015 0.071
Si 0.692 0.153 0.573
Si 0.926 0.910 0.571
Se 0.781 0.718 0.388
Se 0.040 0.493 0.358
Se 0.473 0.548 0.641
Se 0.231 0.321 0.613
Se 0.965 0.550 0.618
Se 0.714 0.295 0.637
Se 0.519 0.486 0.384
Se 0.274 0.742 0.367
Se 0.723 0.215 0.390
Se 0.987 0.985 0.388
Se 0.433 0.052 0.618
Se 0.172 0.817 0.617
Se 0.912 0.043 0.648
Se 0.679 0.793 0.638
Se 0.477 0.990 0.361
Se 0.240 0.243 0.365
Cl 0.865 0.084 0.909
Cl 0.166 0.353 0.881
Cl 0.606 0.915 0.126
Cl 0.360 0.114 0.895
Cl 0.581 0.334 0.903
Cl 0.814 0.653 0.112
Cl 0.026 0.916 0.128
Cl 0.311 0.687 0.101
Cl 0.851 0.580 0.904
Cl 0.150 0.854 0.881
Cl 0.592 0.422 0.127
Cl 0.358 0.622 0.889
Cl 0.569 0.854 0.883
Cl 0.814 0.147 0.122
Cl 0.012 0.415 0.124
Cl 0.297 0.177 0.109
Si has 4 Se/Cl at 2.01–2.28 Å.
Volume 27.45 Å³/atom. Energy +6.0 meV/atom.

S28, with 44 atoms in the cell that was calculated:
P1; a 6.155, b 12.592, c 16.011, α 80.8, β 89.9, γ 89.7
Si 0.703 0.436 0.257
Si 0.204 0.437 0.143
Si 0.880 0.947 0.811
Si 0.380 0.064 0.055
Si 0.881 0.566 0.377
Si 0.380 0.568 0.490
Si 0.702 0.438 0.757
Si 0.203 0.439 0.643
Si 0.891 0.949 0.330
Si 0.536 0.068 0.554
Si 0.880 0.567 0.877
Si 0.379 0.568 0.990
Se 0.844 0.384 0.389
Se 0.344 0.387 0.525
Se 0.738 0.618 0.245
Se 0.236 0.619 0.109
Se 0.722 0.636 0.484
Se 0.223 0.634 0.365
Se 0.362 0.367 0.267
Se 0.863 0.367 0.149
Se 0.844 0.386 0.889
Se 0.345 0.386 0.024
Se 0.737 0.620 0.745
Se 0.238 0.621 0.609
Se 0.720 0.637 0.984
Se 0.222 0.635 0.865
Se 0.360 0.369 0.768
Se 0.861 0.370 0.649
Cl 0.432 0.903 0.073
Cl 0.033 0.881 0.719
Cl 0.510 0.128 0.942
Cl 0.567 0.901 0.816
Cl 0.022 0.897 0.923
Cl 0.061 0.100 0.054
Cl 0.385 0.124 0.650
Cl 0.902 0.108 0.783
Cl 0.523 0.906 0.573
Cl 0.035 0.885 0.236
Cl 0.389 0.128 0.444
Cl 0.575 0.907 0.334
Cl 0.035 0.892 0.441
Cl 0.849 0.115 0.548
Cl 0.524 0.126 0.149
Cl 0.922 0.110 0.307
Si has 4 Se/Cl at 2.01–2.28 Å.
Volume 27.84 Å³/atom. Energy +6.1 meV/atom.

S29, with 44 atoms in the cell that was calculated:
P1; a 7.870, b 12.417, c 13.440, α 111.4, β 97.4, γ 90.2
Si 0.401 0.159 0.554
Si 0.171 0.405 0.558
Si 0.083 0.844 0.057
Si 0.554 0.969 0.928
Si 0.639 0.017 0.419
Si 0.872 0.262 0.423
Si 0.443 0.761 0.423
Si 0.206 0.904 0.559
Si 0.071 0.343 0.056
Si 0.549 0.473 0.935
Si 0.675 0.518 0.422
Si 0.973 0.661 0.558
Se 0.667 0.107 0.602
Se 0.935 0.341 0.606
Se 0.381 0.078 0.371
Se 0.117 0.315 0.375
Se 0.859 0.065 0.346
Se 0.625 0.322 0.355
Se 0.426 0.356 0.625
Se 0.185 0.100 0.623
Se 0.727 0.608 0.605
Se 0.987 0.858 0.634
Se 0.423 0.564 0.348
Se 0.176 0.813 0.377
Se 0.911 0.582 0.376
Se 0.659 0.821 0.354
Se 0.464 0.841 0.605
Se 0.219 0.601 0.626
Cl 0.590 0.041 0.090
Cl 0.889 0.789 0.114
Cl 0.324 0.531 0.891
Cl 0.085 0.017 0.101
Cl 0.308 0.800 0.118
Cl 0.545 0.795 0.880
Cl 0.737 0.521 0.869
Cl 0.050 0.769 0.895
Cl 0.603 0.542 0.097
Cl 0.873 0.292 0.113
Cl 0.332 0.020 0.870
Cl 0.086 0.517 0.106
Cl 0.291 0.288 0.111
Cl 0.531 0.299 0.886
Cl 0.749 0.022 0.870
Cl 0.034 0.274 0.893
Si has 4 Se/Cl at 2.01–2.28 Å.
Volume 27.52 Å³/atom. Energy +6.2 meV/atom.

S30, with 22 atoms in the cell that was calculated:
P1; a 6.150, b 8.043, c 13.339, α 107.5, β 101.2, γ 90.1
Si 0.682 0.422 0.554
Si 0.183 0.649 0.553
Si 0.501 0.677 0.046
Si 0.947 0.111 0.922
Si 0.450 0.084 0.426
Si 0.951 0.855 0.424
Se 0.562 0.200 0.608
Se 0.069 0.925 0.604
Se 0.570 0.306 0.373
Se 0.068 0.579 0.372
Se 0.577 0.817 0.361
Se 0.079 0.051 0.354
Se 0.054 0.453 0.623
Se 0.555 0.687 0.624
Cl 0.074 0.196 0.081
Cl 0.645 0.921 0.108
Cl 0.060 0.276 0.853
Cl 0.497 0.594 0.888
Cl 0.678 0.513 0.114
Cl 0.192 0.677 0.075
Cl 0.613 0.103 0.890
Cl 0.047 0.870 0.860
Si has 4 Se/Cl at 2.01–2.28 Å.
Volume 27.98 Å³/atom. Energy +6.3 meV/atom.

S31, with 22 atoms in the cell that was calculated:
P1; a 6.137, b 8.080, c 13.143, α 72.3, β 84.0, γ 89.8
Si 0.627 0.144 0.434
Si 0.128 0.916 0.435
Si 0.550 0.381 0.941
Si 0.027 0.821 0.063
Si 0.419 0.354 0.561
Si 0.919 0.581 0.564
Se 0.498 0.418 0.379
Se 0.002 0.692 0.383
Se 0.549 0.080 0.615
Se 0.047 0.804 0.616
Se 0.558 0.555 0.627
Se 0.062 0.316 0.632
Se 0.985 0.181 0.365
Se 0.486 0.946 0.366
Cl 0.118 0.896 0.904
Cl 0.684 0.199 0.880
Cl 0.155 0.589 0.132
Cl 0.576 0.305 0.100
Cl 0.714 0.611 0.873
Cl 0.235 0.409 0.911
Cl 0.698 0.799 0.096
Cl 0.142 0.000 0.124
Si has 4 Se/Cl at 2.01–2.28 Å.
Volume 28.05 Å³/atom. Energy +7.0 meV/atom.

S32, with 22 atoms in the cell that was calculated:
P1; a 6.154, b 8.055, c 12.970, α 73.8, β 88.1, γ 89.9
Si 0.343 0.577 0.582
Si 0.842 0.350 0.581
Si 0.694 0.351 0.074
Si 0.529 0.908 0.454
Si 0.026 0.135 0.453
Si 0.207 0.906 0.950
Se 0.480 0.802 0.635
Se 0.974 0.076 0.633
Se 0.392 0.683 0.401
Se 0.892 0.409 0.400
Se 0.375 0.170 0.387
Se 0.875 0.936 0.383
Se 0.995 0.549 0.651
Se 0.496 0.316 0.652
Cl 0.529 0.912 0.918
Cl 0.136 0.830 0.109
Cl 0.560 0.113 0.128
Cl 0.070 0.737 0.881
Cl 0.651 0.436 0.914
Cl 0.546 0.514 0.146
Cl 0.011 0.340 0.108
Cl 0.084 0.144 0.888
Si has 4 Se/Cl at 2.01–2.28 Å.
Volume 28.04 Å³/atom. Energy +7.2 meV/atom.

S33, with 22 atoms in the cell that was calculated:
P1; a 6.144, b 8.067, c 12.902, α 99.7, β 101.0, γ 90.3
Si 0.397 0.793 0.406
Si 0.898 0.021 0.408
Si 0.147 0.662 0.913
Si 0.693 0.199 0.037
Si 0.626 0.555 0.533
Si 0.128 0.328 0.536
Se 0.510 0.529 0.352
Se 0.021 0.255 0.356
Se 0.511 0.818 0.587
Se 0.006 0.095 0.589
Se 0.499 0.345 0.605
Se 0.997 0.580 0.599
Se 0.026 0.772 0.339
Se 0.528 0.005 0.337
Cl 0.689 0.159 0.878
Cl 0.266 0.841 0.845
Cl 0.850 0.422 0.104
Cl 0.270 0.712 0.072
Cl 0.246 0.434 0.854
Cl 0.813 0.661 0.882
Cl 0.385 0.201 0.068
Cl 0.857 0.012 0.100
Si has 4 Se/Cl at 2.01–2.28 Å.
Volume 28.11 Å³/atom. Energy +7.2 meV/atom.

S37, with 11 atoms in the cell that was calculated:
P1; a 5.828, b 6.282, c 10.139, α 82.5, β 73.3, γ 62.5
Si 0.383 0.500 0.273
Si 0.882 0.500 0.273
Si 0.842 0.000 0.773
Se 0.747 0.445 0.096
Se 0.001 0.804 0.232
Se 0.517 0.554 0.450
Se 0.263 0.195 0.314
Cl 0.929 0.281 0.719
Cl 0.154 0.722 0.827
Cl 0.512 0.095 0.932
Cl 0.770 0.905 0.612
Si has 4 Se/Cl at 2.01–2.27 Å.
Volume 28.66 Å³/atom. Energy +8.2 meV/atom.
By those neighbours, the Si polyhedra share edges with one another and form isolated groups and chains. All the bonds between cations and anions together form isolated groups and chains.

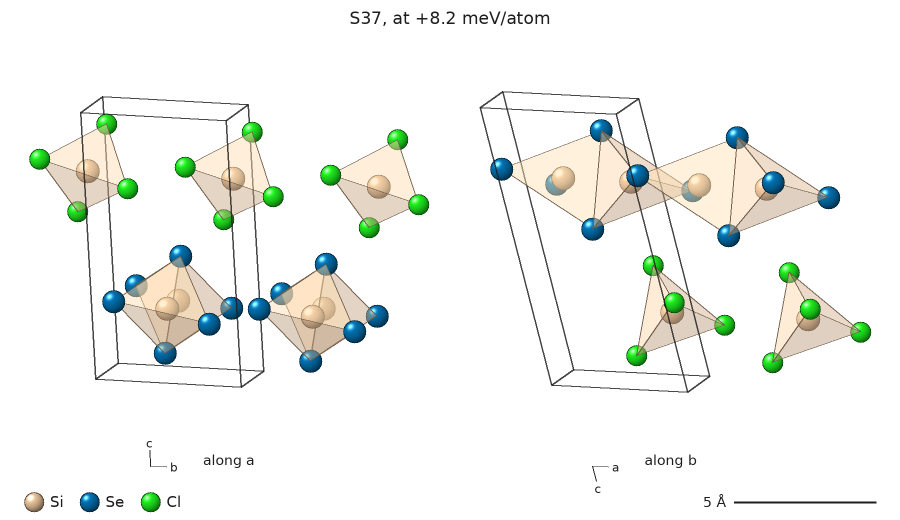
S37, at +8.2 meV/atom, seen along a (left) and along b (right), with its conventional cell outlined. Polyhedra are drawn round Si.

S42, with 22 atoms in the cell that was calculated:
C2/c; a 10.844, b 19.972, c 5.825, α 90.0, β 90.1, γ 90.0
Si 8f 0.250 0.000 0.295
Si 4e 0.000 0.750 0.250
Se 8f 0.139 0.563 0.955
Se 8f 0.362 0.563 0.456
Cl 8f 0.108 0.807 0.050
Cl 8f 0.108 0.692 0.450
Si has 4 Se/Cl at 2.02–2.27 Å.
Volume 28.67 Å³/atom. Energy +8.9 meV/atom.
By those neighbours, the Si polyhedra share edges with one another and form isolated groups and chains. All the bonds between cations and anions together form isolated groups and chains.

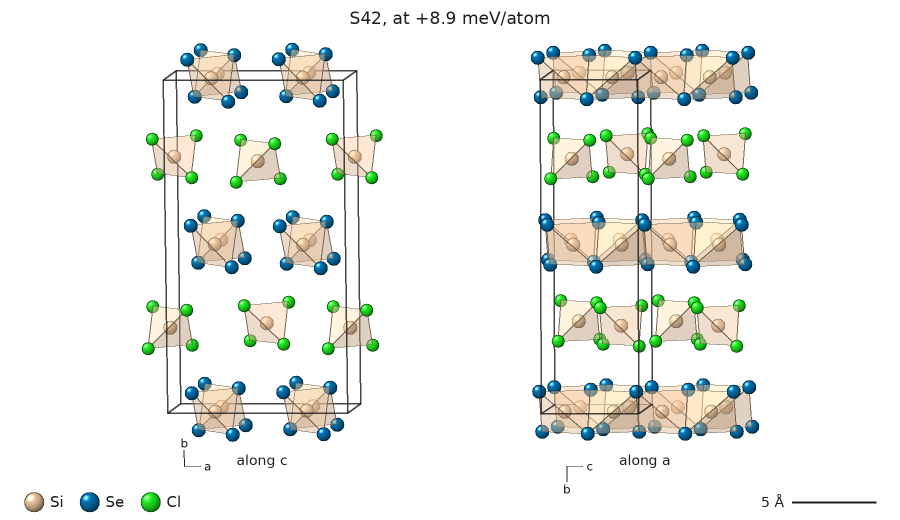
S42, at +8.9 meV/atom, seen along c (left) and along a (right), with its conventional cell outlined. Polyhedra are drawn round Si.

S48, with 22 atoms in the cell that was calculated:
P1; a 6.317, b 10.268, c 10.353, α 102.2, β 103.2, γ 93.8
Si 0.656 0.477 0.988
Si 0.460 0.747 0.488
Si 0.908 0.726 0.988
Si 0.169 0.972 0.987
Si 0.096 0.251 0.486
Si 0.418 0.222 0.987
Se 0.322 0.433 0.027
Se 0.244 0.756 0.946
Se 0.193 0.068 0.811
Se 0.884 0.630 0.164
Se 0.833 0.942 0.029
Se 0.753 0.265 0.949
Se 0.671 0.576 0.814
Se 0.406 0.122 0.162
Cl 0.579 0.572 0.436
Cl 0.411 0.837 0.330
Cl 0.176 0.714 0.540
Cl 0.678 0.870 0.648
Cl 0.421 0.240 0.541
Cl 0.023 0.340 0.328
Cl 0.934 0.065 0.432
Cl 0.006 0.362 0.646
Si has 4 Se/Cl at 2.01–2.28 Å.
Volume 28.83 Å³/atom. Energy +9.7 meV/atom.
By those neighbours, the Si polyhedra share edges with one another and form isolated groups and chains. All the bonds between cations and anions together form isolated groups and chains.

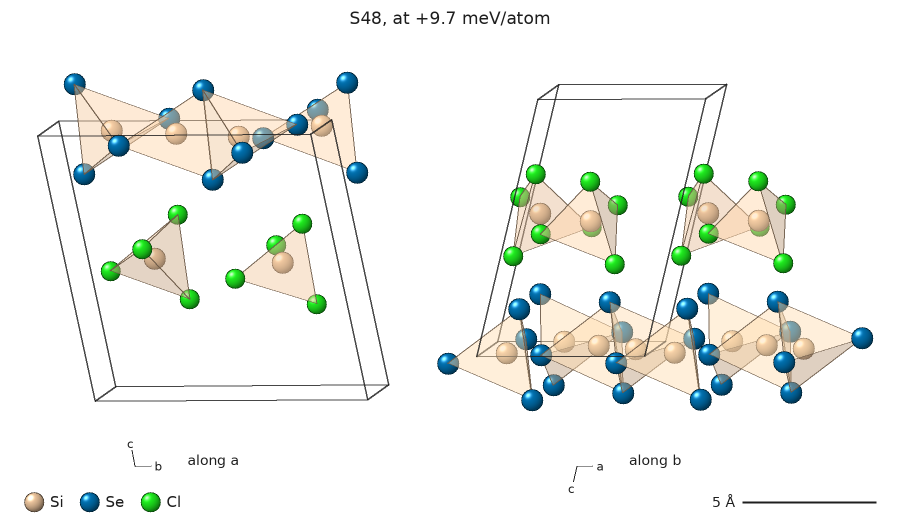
S48, at +9.7 meV/atom, seen along a (left) and along b (right), with its conventional cell outlined. Polyhedra are drawn round Si.

The lowest state's formation energy from the elements is -0.897 eV per atom. It lies at +6.3 meV/atom against the lowest mixture of the competing phases that were tried. At 0 K in this potential, Se4Si3Cl4 is unstable against decomposition into SiSe2 and SiCl4. In this potential, at 100 and 200 K Se4Si3Cl4 is unstable, and would split into SiCl4 and SiSe2; at 300, 450, 600, 750 and 900 K it is unstable, and would split into SiSe2 and SiCl4 gas.
